# Inelastic neutron scattering: LaYb2Ge3F19, polymorph S31

The nominal charges in LaYb2Ge3F19 are La +3, Yb +2, Ge +4 and F -1.

The phonons here are calculated in the learned interatomic potential that was used for the structure search.

A neutron that creates a phonon loses that phonon's energy, so the scattering at each momentum transfer Q maps the spectrum. For one mode of angular frequency ω and eigenvector e, the strength is |Σ b·exp(−Q·U·Q/2)·(Q·e)/√m|²·(n + 1)·ħ/(2ω). Σ runs over the primitive cell's N atoms, b is the natural element's coherent scattering length in pymatgen's table, U the atom's mean square displacement, m its mass and n the mode's occupation. The dynamical matrix is taken at Q with the atoms' positions in its phases, so e already holds the phase factor through which the atoms interfere. S(Q, E) is the sum of the strengths in an energy bin, averaged over the directions of Q, and divided by N and by the bin's width. Modes under 0.1 THz are left out.

## Polymorph S31

The phonons are the learned potential's, from a supercell of 2750 atoms. In each of 40 shells of Q, 0.25 1/Å thick, 100 vectors were drawn at random. The table gives S(Q, E) in thousandths of fm² per meV and atom, averaged over ranges of Q in 1/Å. Empty rows are skipped. Below the optical modes the scattering comes from few of the vectors, and is the least sure. Warming fills the low modes, but its thermal factor also weakens every one-phonon line, so the warm spectrum can lie under the cold one at high energies.

| Energy (meV) | 20 K, Q 0 to 2 | 20 K, Q 2 to 4 | 20 K, Q 4 to 6 | 20 K, Q 6 to 8 | 20 K, Q 8 to 10 | 300 K, Q 2 to 10 |
| --- | --- | --- | --- | --- | --- | --- |
| 0.0 to 2.2 | 1.0 | 7.0 | 21.6 | 53.1 | 35.7 | 194.9 |
| 2.2 to 4.4 | 2.6 | 17.9 | 56.2 | 105.1 | 189.5 | 366.0 |
| 4.4 to 6.7 | 3.7 | 39.6 | 97.7 | 187.2 | 268.1 | 432.1 |
| 6.7 to 8.9 | 3.8 | 45.9 | 116.7 | 209.2 | 306.1 | 381.1 |
| 8.9 to 11.1 | 4.2 | 53.8 | 124.5 | 227.2 | 341.0 | 326.2 |
| 11.1 to 13.3 | 3.8 | 45.5 | 116.3 | 202.9 | 292.6 | 239.1 |
| 13.3 to 15.5 | 3.3 | 41.5 | 101.8 | 172.1 | 244.3 | 182.8 |
| 15.5 to 17.7 | 3.0 | 33.1 | 83.4 | 148.9 | 204.2 | 138.6 |
| 17.7 to 20.0 | 3.0 | 29.8 | 75.4 | 120.7 | 169.9 | 108.3 |
| 20.0 to 22.2 | 2.2 | 22.2 | 57.4 | 97.9 | 140.4 | 80.4 |
| 22.2 to 24.4 | 1.9 | 20.0 | 51.6 | 88.5 | 126.7 | 67.4 |
| 24.4 to 26.6 | 1.2 | 14.8 | 36.9 | 65.8 | 90.1 | 46.3 |
| 26.6 to 28.8 | 2.3 | 23.8 | 56.6 | 103.5 | 148.4 | 67.3 |
| 28.8 to 31.1 | 2.5 | 19.3 | 47.4 | 84.4 | 119.8 | 53.7 |
| 31.1 to 33.3 | 2.5 | 15.1 | 40.0 | 69.0 | 99.4 | 42.7 |
| 33.3 to 35.5 | 0.9 | 4.9 | 13.8 | 23.7 | 33.9 | 14.2 |
| 35.5 to 37.7 | 1.6 | 9.2 | 23.1 | 39.8 | 58.5 | 24.3 |
| 37.7 to 39.9 | 1.5 | 6.8 | 18.6 | 31.8 | 45.4 | 16.4 |
| 39.9 to 42.1 | 2.2 | 8.8 | 24.5 | 47.0 | 63.4 | 24.3 |
| 42.1 to 44.4 | 3.4 | 15.2 | 39.8 | 73.7 | 105.9 | 40.8 |
| 44.4 to 46.6 | 1.7 | 8.9 | 23.8 | 45.4 | 64.2 | 24.9 |
| 46.6 to 48.8 | 1.0 | 5.2 | 13.5 | 25.3 | 37.9 | 14.0 |
| 48.8 to 51.0 | 0.8 | 5.1 | 13.7 | 23.1 | 35.3 | 13.2 |
| 51.0 to 53.2 | 0.3 | 1.9 | 5.3 | 8.7 | 13.0 | 5.1 |
| 53.2 to 55.4 | 1.1 | 6.8 | 17.2 | 29.6 | 44.4 | 16.6 |
| 55.4 to 57.7 | 0.5 | 3.4 | 8.8 | 15.3 | 22.5 | 8.2 |
| 57.7 to 59.9 | 0.8 | 8.2 | 21.5 | 35.9 | 51.7 | 19.9 |
| 59.9 to 62.1 | 0.4 | 4.0 | 9.7 | 17.1 | 24.9 | 9.4 |
| 62.1 to 64.3 | 0.4 | 2.0 | 5.6 | 9.7 | 14.2 | 5.2 |
| 64.3 to 66.5 | 0.3 | 1.7 | 5.1 | 8.1 | 13.3 | 4.6 |
| 66.5 to 68.8 | 0.4 | 2.2 | 5.4 | 8.3 | 12.4 | 4.6 |
| 68.8 to 71.0 | 0.5 | 2.3 | 5.8 | 10.7 | 14.5 | 5.2 |
| 71.0 to 73.2 | 0.4 | 2.2 | 5.6 | 10.0 | 15.9 | 5.5 |
| 73.2 to 75.4 | 0.5 | 2.4 | 5.6 | 10.7 | 17.9 | 5.9 |
| 75.4 to 77.6 | 0.7 | 3.6 | 8.4 | 13.9 | 25.0 | 8.4 |
| 77.6 to 79.8 | 0.5 | 2.2 | 5.3 | 9.3 | 15.3 | 5.2 |
| 79.8 to 82.1 | 1.2 | 3.3 | 8.9 | 17.7 | 26.4 | 9.0 |
| 82.1 to 84.3 | 1.2 | 3.7 | 9.3 | 18.2 | 29.2 | 9.6 |
| 84.3 to 86.5 | 0.2 | 0.7 | 1.9 | 4.2 | 5.6 | 2.0 |

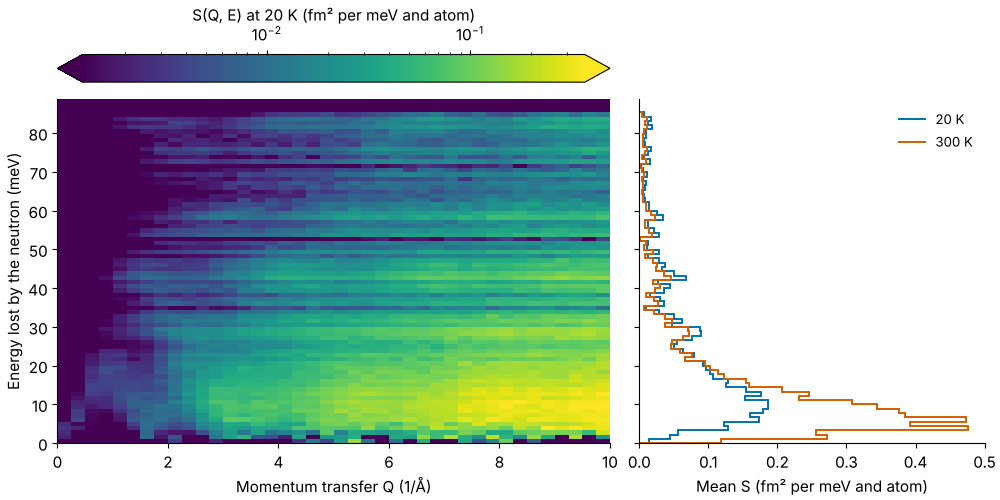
The coherent one-phonon scattering by a powder of S31 at 20 K (left, on a logarithmic scale), and its mean over Q from 2 to 10 1/Å at two temperatures (right). The speckle comes from sampling 100 vectors in each shell of Q.

These are the peaks of the mean spectrum at 20 K. A peak is a bin, 1.11 meV wide, that stands over three combined standard errors above the dip between it and any higher one. The search starts after the first bin that lies wholly above 0.1 THz, and at most the ten highest are listed.

| Energy (meV) | THz | S (fm² per meV and atom) | Standard error of S over ten batches of directions |
| --- | --- | --- | --- |
| 10.5 | 2.55 | 0.1870 | ±0.0029 |
| 12.8 | 3.08 | 0.1756 | ±0.0034 |
| 22.7 | 5.50 | 0.0797 | ±0.0018 |
| 28.3 | 6.84 | 0.0899 | ±0.0014 |
| 31.6 | 7.64 | 0.0618 | ±0.0012 |
| 36.0 | 8.71 | 0.0357 | ±0.0004 |
| 40.5 | 9.79 | 0.0443 | ±0.0008 |
| 42.7 | 10.32 | 0.0670 | ±0.0010 |
| 49.3 | 11.93 | 0.0281 | ±0.0005 |
| 58.2 | 14.08 | 0.0338 | ±0.0007 |

## Limits

As a test, six supercells were drawn from the harmonic phonons' own distribution of displacements, with zero-point motion. This is the rms force that the harmonic constants miss in them, as a share of the whole, at the first of 100, 300 and 600 K where it passes 40%. The test's supercell is smaller than the phonons', and has harmonic constants of its own. A large share need not shift an element's mean frequency much.

| T (K) | All atoms of S31 | F | Ge | La | Yb |
| --- | --- | --- | --- | --- | --- |
| 600 | 36% | 37% | 32% | 41% | 35% |

The bars cover the sampling alone. Incoherent scattering, absorption, scattering by several phonons and the modes' widths are left out, as is which Q and E an instrument can reach. With the force constants interpolated between the supercell's own wave vectors, S31 has imaginary modes down to 0.26i THz, which are left out of any sum that meets them. At q = (−1/12, 1/12, −1/12) in the conventional cell's reciprocal axes, interpolation gives 0.26i THz, and a supercell that holds that wave vector gives 0.40 THz. So that mode is an artefact of the interpolation. For La in S31 41% of the rms force isn't harmonic at 600 K, so that element's motion is rough from there. No separate long-range electric term is added to the phonons, so the splitting of longitudinal from transverse optical modes is missing at Γ and rough near it. The potential has no spins, and magnetic scattering is left out.
